# Thermoelectric transport: Li18ScAlCrGa2FeP12, polymorph F1

The bands are VASP's, in r²SCAN, with a Hubbard U where the polymorph has one.

The nominal charges in Li18ScAlCrGa2FeP12 are Li +1, Sc +3, Al +3, Cr +3, Ga +3, Fe +3 and P -3.

## Thermoelectric transport in Li18ScAlCrGa2FeP12 (F1)

The values are those of state F1-1, which stands for the polymorph. The bands, and any rates of scattering, are those of the calculation of the carriers.

### From the bands alone

The Seebeck coefficient S is the mean entropy that a carrier takes with it, over its charge. It depends on how the time between collisions changes with energy, and not on its size, so with few carriers, all of one kind, the bands nearly settle it. Rigid bands are filled to each doping. Two simple models show how much it hangs on the scattering: one time for all carriers, and a rate in proportion to the density of states, as sound waves give. σ/τ is the conductivity for each second of that one time. A mean S is tr(σS)/tr σ, in which each direction counts by its conductivity, so off-diagonal terms can put it outside the three entries shown. The second model's rate can turn the sign of S, which is that model's doing and no prediction. Where heat excites about as many carriers as the doping gives, electrons and holes cancel in S, which then hangs on the gap and on the ratio of their times.

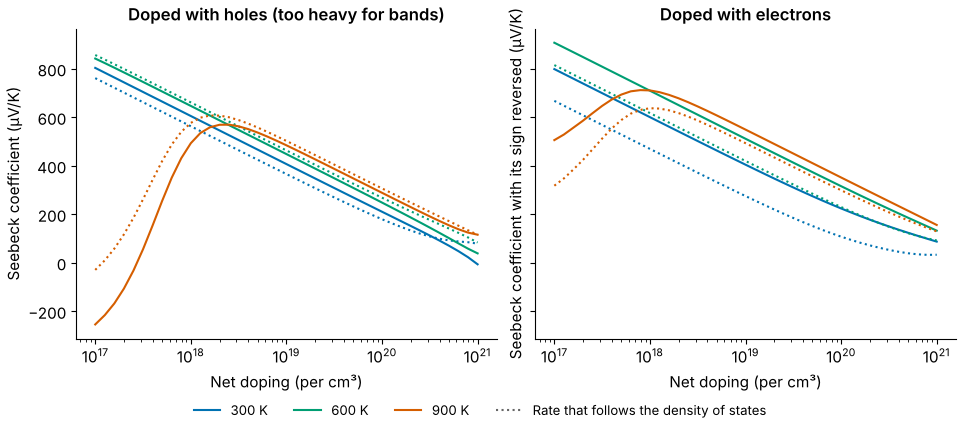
The Seebeck coefficient of Li18ScAlCrGa2FeP12 (F1) from its bands alone, for grains side by side. Solid lines give every carrier the same time between collisions, and dotted ones a rate of scattering in proportion to the density of states. Where the carriers are too heavy for bands, the values are only formal.

With holes, which are too heavy for band transport, so that these are formal values, BoltzTraP2's sums give the following, with S in μV/K:

| T (K) | Net doping per cm³ | Fermi level into the band (eV) | S xx | S yy | S zz | Mean S | Mean S in the second model | σ/τ (S/(m s)) |
| --- | --- | --- | --- | --- | --- | --- | --- | --- |
| 300 | 10¹⁷ | −0.193 | +799 | +803 | +814 | +804 | +761 | 5.36×10¹⁴ |
| 300 | 3×10¹⁷ | −0.164 | +704 | +709 | +719 | +709 | +667 | 1.61×10¹⁵ |
| 300 | 10¹⁸ | −0.133 | +600 | +605 | +615 | +605 | +563 | 5.36×10¹⁵ |
| 300 | 3×10¹⁸ | −0.104 | +506 | +510 | +521 | +511 | +469 | 1.60×10¹⁶ |
| 300 | 10¹⁹ | −0.073 | +402 | +407 | +417 | +407 | +366 | 5.30×10¹⁶ |
| 300 | 3×10¹⁹ | −0.044 | +308 | +312 | +323 | +313 | +274 | 1.56×10¹⁷ |
| 300 | 10²⁰ | −0.010 | +207 | +209 | +221 | +211 | +180 | 4.82×10¹⁷ |
| 300 | 3×10²⁰ | +0.025 | +115 | +114 | +128 | +117 | +111 | 1.19×10¹⁸ |
| 300 | 10²¹ | +0.085 | −8 | −8 | +7 | −6 | +79 | 2.03×10¹⁸ |
| 600 | 10¹⁷ | −0.438 | +841 | +834 | +865 | +842 | +857 | 2.90×10¹⁴ |
| 600 | 3×10¹⁷ | −0.381 | +750 | +741 | +777 | +750 | +765 | 8.68×10¹⁴ |
| 600 | 10¹⁸ | −0.319 | +647 | +637 | +674 | +647 | +661 | 2.89×10¹⁵ |
| 600 | 3×10¹⁸ | −0.262 | +552 | +542 | +579 | +552 | +567 | 8.66×10¹⁵ |
| 600 | 10¹⁹ | −0.199 | +448 | +438 | +476 | +448 | +463 | 2.87×10¹⁶ |
| 600 | 3×10¹⁹ | −0.142 | +353 | +343 | +381 | +353 | +369 | 8.51×10¹⁶ |
| 600 | 10²⁰ | −0.077 | +248 | +237 | +278 | +248 | +269 | 2.71×10¹⁷ |
| 600 | 3×10²⁰ | −0.011 | +150 | +136 | +185 | +150 | +181 | 7.14×10¹⁷ |
| 600 | 10²¹ | +0.090 | +34 | −5 | +105 | +39 | +84 | 1.42×10¹⁸ |
| 900 | 10¹⁷ | −0.608 | −121 | +107 | −398 | −254 | −29 | 1.64×10¹⁵ |
| 900 | 3×10¹⁷ | −0.577 | +130 | +345 | −157 | +35 | +244 | 1.61×10¹⁵ |
| 900 | 10¹⁸ | −0.508 | +501 | +568 | +402 | +493 | +577 | 2.53×10¹⁵ |
| 900 | 3×10¹⁸ | −0.426 | +562 | +545 | +596 | +565 | +591 | 6.53×10¹⁵ |
| 900 | 10¹⁹ | −0.333 | +482 | +451 | +539 | +484 | +503 | 2.13×10¹⁶ |
| 900 | 3×10¹⁹ | −0.247 | +389 | +356 | +449 | +392 | +409 | 6.31×10¹⁶ |
| 900 | 10²⁰ | −0.150 | +285 | +250 | +347 | +289 | +307 | 2.04×10¹⁷ |
| 900 | 3×10²⁰ | −0.054 | +189 | +149 | +258 | +196 | +214 | 5.59×10¹⁷ |
| 900 | 10²¹ | +0.084 | +88 | +19 | +178 | +116 | +116 | 1.40×10¹⁸ |

With four different tenths of the k-points left out of the fit, the mean S at 300 K and 10¹⁹ holes per cm³ is +406.9, +406.9, +407.0 and +406.9.

With electrons, BoltzTraP2's sums give the following, with S in μV/K:

| T (K) | Net doping per cm³ | Fermi level into the band (eV) | S xx | S yy | S zz | Mean S | Mean S in the second model | σ/τ (S/(m s)) |
| --- | --- | --- | --- | --- | --- | --- | --- | --- |
| 300 | 10¹⁷ | −0.167 | −778 | −770 | −816 | −799 | −668 | 1.17×10¹⁵ |
| 300 | 3×10¹⁷ | −0.138 | −683 | −675 | −722 | −704 | −573 | 3.52×10¹⁵ |
| 300 | 10¹⁸ | −0.107 | −580 | −571 | −618 | −601 | −470 | 1.17×10¹⁶ |
| 300 | 3×10¹⁸ | −0.078 | −486 | −477 | −524 | −506 | −376 | 3.51×10¹⁶ |
| 300 | 10¹⁹ | −0.047 | −384 | −376 | −421 | −405 | −275 | 1.16×10¹⁷ |
| 300 | 3×10¹⁹ | −0.017 | −296 | −286 | −330 | −315 | −189 | 3.37×10¹⁷ |
| 300 | 10²⁰ | +0.018 | −209 | −198 | −235 | −224 | −108 | 1.04×10¹⁸ |
| 300 | 3×10²⁰ | +0.056 | −142 | −134 | −158 | −153 | −55 | 2.67×10¹⁸ |
| 300 | 10²¹ | +0.110 | −76 | −87 | −87 | −87 | −33 | 6.69×10¹⁸ |
| 600 | 10¹⁷ | −0.419 | −893 | −900 | −911 | −907 | −815 | 7.11×10¹⁴ |
| 600 | 3×10¹⁷ | −0.362 | −799 | −807 | −817 | −813 | −721 | 2.13×10¹⁵ |
| 600 | 10¹⁸ | −0.300 | −696 | −704 | −713 | −710 | −617 | 7.10×10¹⁵ |
| 600 | 3×10¹⁸ | −0.243 | −601 | −609 | −618 | −615 | −523 | 2.13×10¹⁶ |
| 600 | 10¹⁹ | −0.180 | −498 | −506 | −515 | −512 | −420 | 7.07×10¹⁶ |
| 600 | 3×10¹⁹ | −0.123 | −404 | −412 | −420 | −418 | −327 | 2.11×10¹⁷ |
| 600 | 10²⁰ | −0.059 | −303 | −312 | −318 | −316 | −230 | 6.85×10¹⁷ |
| 600 | 3×10²⁰ | +0.004 | −214 | −227 | −227 | −226 | −152 | 1.93×10¹⁸ |
| 600 | 10²¹ | +0.085 | −123 | −143 | −130 | −133 | −92 | 5.46×10¹⁸ |
| 900 | 10¹⁷ | −0.607 | −382 | −200 | −584 | −506 | −318 | 1.96×10¹⁵ |
| 900 | 3×10¹⁷ | −0.577 | −554 | −440 | −678 | −641 | −503 | 2.57×10¹⁵ |
| 900 | 10¹⁸ | −0.507 | −684 | −669 | −716 | −711 | −637 | 5.74×10¹⁵ |
| 900 | 3×10¹⁸ | −0.425 | −637 | −647 | −649 | −649 | −590 | 1.62×10¹⁶ |
| 900 | 10¹⁹ | −0.332 | −540 | −553 | −549 | −549 | −493 | 5.35×10¹⁶ |
| 900 | 3×10¹⁹ | −0.247 | −446 | −460 | −454 | −455 | −400 | 1.60×10¹⁷ |
| 900 | 10²⁰ | −0.152 | −343 | −357 | −351 | −352 | −299 | 5.25×10¹⁷ |
| 900 | 3×10²⁰ | −0.061 | −250 | −265 | −257 | −258 | −212 | 1.52×10¹⁸ |
| 900 | 10²¹ | +0.050 | −149 | −166 | −153 | −156 | −129 | 4.49×10¹⁸ |

With four different tenths of the k-points left out of the fit, the mean S at 300 K and 10¹⁹ electrons per cm³ is −404.6, −404.6, −404.5 and −405.8.

### Limits

The error bar on a Seebeck coefficient from the bands alone is its largest change when a tenth of the k-points is left out of the fit. That covers the sampling alone, and not the functional or the model. Along [1 1 1] and [0 −1 1] the electrons' mass is over 3, so their motion that way would be by hopping, and band transport's values along it aren't to be believed. Two of the electrons' bands meet within 0.1 eV of the edge. The series rounds such a crossing, which can move the mass by more than its error bar. U − J is 2 eV on Cr d, as fixed by matching HSE06's moment in this compound; 2.2 eV on Fe d, as fixed by matching HSE06's moment in this compound. The moments were started parallel, as in the lowest order that fits this cell by our DFT code's r²SCAN+U ranking (the scan of U in VASP found opposed spins lower), and the cell ended with 4.0 μB. The relaxed orderings of this polymorph have up to 6 in as many atoms, but this ordering had no larger a moment when it was relaxed than it has here. That state is kept at every temperature. That parts the two spins' edges by 236 meV for holes and 65 meV for electrons. Once heat disorders the moments both spins would count alike, which can double a band's effective density of states and add up to (k/e) ln 2 to the size of its Seebeck coefficient. Any open shell's filling is the one in which the run settled, and wasn't compared with others. No power factor is given. Moments that heat has disordered would scatter the carriers and change their bands, which this calculation leaves out. The holes are so heavy that they may hop, and the Seebeck coefficient of a band then doesn't apply. The bands are taken as rigid, and as they are at 0 K. Whether the crystal can be doped so far, or survives these temperatures, isn't decided here.

Another run of this cell, from other starting moments, ended in a lower state than the usual start gave. So these bands are probably a higher state's, and these Seebeck coefficients may be well off, which no error bar covers.

Further known sources of error: the choice of spin order or orbital filling.
